# Adsorption of small molecules: Fe3Si4Se12F, polymorph S1

The nominal charges in Fe3Si4Se12F are Fe +3, Si +4, Se -2 and F -1.

## Set-up

The slabs are cut from polymorph S1, as DFT relaxed it. Its indices are those of the surface energies.

The adsorption energy is E = E_both − E_slab − E_molecule, which is negative where the molecule binds. It bears on how the crystal takes to air, and on its use as a sensor or a catalyst.

The face is (0 1 −2), on its best cut. It is the upper side of the (0 1 −2) slab, whose other side differs and isn't searched. It is in a slab of 120 atoms whose surface cell is 7.00 by 25.03 Å at 89.9°, with one molecule in it. The sites are searched in PET-MAD, an open machine-learned potential trained on r²SCAN, with the D3 dispersion correction added. D3 alone treats Fe as Cu. In each try the molecule is turned at random, lowered at a random place until it touches, and relaxed together with 22 of the slab's atoms. Those over 4 Å under the top are held. So are the magnetic atoms and their nearest neighbours, out to 1.15 times each one's shortest distance, where PET-OMat had relaxed them, since PET-MAD has no spin. Any binding to them is therefore unsure, in either direction. Water is also started split, as OH and H. A molecule counts as split if its own bonds have changed. After each try the molecule is taken away and the face relaxed again. If that lies over 0.05 eV under the clean face, the molecule has also set off a change of the face, and E_slab is the changed face's energy. A try doesn't count if it gains over 6 eV, if it only swaps an H with the slab, or if the molecule or a piece of it ends over 4.5 Å from the slab.

## The search

PET-MAD returned −647.7415 eV for the clean slab, and the following for the molecules alone.

| Molecule | Energy (eV) | Bonds (Å) |
| --- | --- | --- |
| H₂O | −15.3019 | O–H 0.96, O–H 0.96 |
| CO₂ | −24.7570 | C–O 1.16, C–O 1.16 |
| CO | −16.0395 | O–C 1.13 |
| NH₃ | −20.7768 | N–H 1.01, N–H 1.01, N–H 1.01 |

### H₂O

The contacts are the shortest distance from each of the molecule's elements to the slab, and name the molecule's atom first. The height is its mean above the face's outermost atom.

| Started | Ended | Energy (eV) | E_slab (eV) | Adsorption energy (eV) | Its bonds (Å) | Closest contacts (Å) | Height (Å) | Face's largest move (Å) | Counts |
| --- | --- | --- | --- | --- | --- | --- | --- | --- | --- |
| split | split | −663.4593 | −647.7415 | −0.416 | O–H 0.96 | H–Si 1.48, O–Si 1.64 | 0.71 | 1.45 | yes |
| whole | whole | −663.7570 | −648.1069 | −0.348 | O–H 0.96, O–H 0.97 | H–Se 2.44, O–Se 2.73 | −0.26 | 0.78 | yes |
| whole | whole | −663.6710 | −648.1071 | −0.262 | O–H 0.96, O–H 0.96 | H–Se 3.01, O–Se 3.30 | 1.20 | 0.59 | yes |
| split | whole | −663.6663 | −648.1078 | −0.257 | O–H 0.96, O–H 0.96 | H–F 2.55, O–F 3.40 | 1.03 | 0.57 | yes |
| whole | whole | −663.2924 | −647.7415 | −0.249 | O–H 0.96, O–H 0.96 | H–F 2.79, O–Si 3.45 | 1.12 | 0.21 | yes, though still falling |
| whole | whole | −663.2785 | −647.7415 | −0.235 | O–H 0.96, O–H 0.96 | H–Se 2.70, O–Se 3.26 | 0.87 | 0.08 | yes |
| whole | whole | −663.6326 | −648.1086 | −0.222 | O–H 0.96, O–H 0.96 | H–Se 2.64, O–Se 3.14 | 1.03 | 0.63 | yes |
| whole | whole | −663.6286 | −648.1084 | −0.218 | O–H 0.96, O–H 0.96 | H–Se 2.83, O–Se 3.27 | 0.87 | 0.58 | yes, though still falling |
| whole | whole | −663.2440 | −647.7415 | −0.200 | O–H 0.96, O–H 0.96 | H–F 2.26, O–F 2.88 | 1.38 | 0.16 | yes |
| whole | whole | −663.6028 | −648.1087 | −0.192 | O–H 0.96, O–H 0.96 | H–F 2.25, O–F 2.82 | 1.39 | 0.57 | yes, though still falling |
| whole | whole | −663.5903 | −648.1058 | −0.183 | O–H 0.97, O–H 0.97 | H–Se 2.89, O–Se 3.23 | 0.88 | 0.54 | yes, though still falling |
| whole | whole | −663.5829 | −648.1089 | −0.172 | O–H 0.96, O–H 0.96 | H–Se 2.94, O–Se 3.10 | 1.41 | 0.56 | yes |
| whole | whole | −663.5575 | −648.1070 | −0.149 | O–H 0.96, O–H 0.96 | H–Se 3.04, O–Se 3.98 | 0.95 | 0.57 | yes, though still falling |
| whole | whole | −663.5293 | −648.1078 | −0.119 | O–H 0.96, O–H 0.96 | H–Se 3.01, O–Se 3.25 | 1.81 | 0.59 | yes, though still falling |
| whole | whole | −663.1597 | −647.7415 | −0.116 | O–H 0.96, O–H 0.96 | H–Se 2.69, O–Se 3.56 | 1.57 | 0.09 | yes |
| whole | whole | −663.1390 | −647.7415 | −0.096 | O–H 0.96, O–H 0.96 | H–F 2.17, O–F 3.13 | 2.01 | 0.08 | yes |
| split | split | −663.4239 | −648.1028 | −0.019 | O–H 0.96 | H–Se 1.48, O–Si 1.63 | 0.06 | 1.81 | yes |
| split | split | −663.4229 | −648.1041 | −0.017 | O–H 0.96 | H–Se 1.48, O–Si 1.63 | 0.07 | 1.82 | yes |
| split | split | −663.1481 | −648.1080 | 0.262 | O–H 0.97 | H–Se 1.48, O–Si 1.73 | −1.14 | 0.96 | yes |
| split | split | −662.7306 | −648.1075 | 0.679 | O–H 0.96 | H–Se 1.48, O–Si 1.65 | 0.57 | 0.87 | yes |
| split | split | −662.6517 | −648.1083 | 0.759 | O–H 0.97 | H–Se 1.50, O–Se 1.83 | −0.37 | 0.74 | yes |
| split | split | −661.7601 | −647.7415 | 1.283 | O–H 1.01 | H–Se 1.47, O–Se 1.80 | −0.76 | 0.39 | yes |
| split | split | −661.8905 | −648.1084 | 1.520 | O–H 0.98 | H–Fe 1.46, O–Se 1.84 | −1.66 | 0.73 | yes |
| split | split | −661.8456 | −648.1085 | 1.565 | O–H 0.98 | H–Se 1.47, O–Se 1.86 | −0.68 | 0.51 | yes |
| split | split | −661.8452 | −648.1086 | 1.565 | O–H 0.98 | H–Se 1.47, O–Se 1.87 | −0.68 | 0.51 | yes |
| split | split | −661.2801 | −648.1086 | 2.130 | O–H 0.96 | H–Se 1.48, O–Se 1.93 | −0.19 | 0.58 | yes |
| split | split | −660.5701 | −647.7415 | 2.473 | O–H 0.97 | H–Se 1.51, O–Se 1.84 | −0.01 | 0.21 | yes |
| split | split | −660.2551 | −648.1022 | 3.149 | O–H 0.96 | H–Se 1.48, O–Se 1.91 | 0.30 | 0.32 | yes, though still falling |

### CO₂

| Started | Ended | Energy (eV) | E_slab (eV) | Adsorption energy (eV) | Its bonds (Å) | Closest contacts (Å) | Height (Å) | Face's largest move (Å) | Counts |
| --- | --- | --- | --- | --- | --- | --- | --- | --- | --- |
| whole | whole | −672.8651 | −647.7415 | −0.367 | C–O 1.16, C–O 1.16 | C–Se 3.40, O–Se 3.53 | 1.61 | 0.02 | yes |
| whole | whole | −672.8543 | −647.7415 | −0.356 | C–O 1.16, C–O 1.16 | O–F 3.24, C–F 3.33 | 1.72 | 0.16 | yes |
| whole | whole | −672.8497 | −647.7415 | −0.351 | C–O 1.16, C–O 1.16 | O–Se 3.63, C–Se 3.66 | 1.66 | 0.02 | yes |
| whole | whole | −673.2160 | −648.1086 | −0.350 | C–O 1.16, C–O 1.16 | O–Se 3.47, C–Se 3.51 | 2.21 | 0.55 | yes |
| whole | whole | −673.2129 | −648.1073 | −0.349 | C–O 1.16, C–O 1.16 | O–Se 3.40, C–Se 3.76 | 1.82 | 0.62 | yes |
| whole | whole | −673.2072 | −648.1076 | −0.343 | C–O 1.16, C–O 1.16 | C–Se 3.49, O–Se 3.50 | 0.80 | 0.62 | yes |
| whole | whole | −672.8377 | −647.7415 | −0.339 | C–O 1.16, C–O 1.16 | O–F 2.99, C–F 3.52 | 2.01 | 0.10 | yes |
| whole | whole | −673.1964 | −648.1088 | −0.331 | C–O 1.16, C–O 1.16 | O–Se 3.48, C–Se 3.70 | 2.70 | 0.56 | yes, though still falling |
| whole | whole | −672.8285 | −647.7415 | −0.330 | C–O 1.16, C–O 1.16 | C–F 2.92, O–F 3.10 | 2.11 | 0.07 | yes |
| whole | whole | −672.8080 | −647.7415 | −0.309 | C–O 1.16, C–O 1.16 | O–Se 3.32, C–Se 3.35 | 2.02 | 0.14 | yes, though still falling |
| whole | whole | −672.8068 | −647.7415 | −0.308 | C–O 1.16, C–O 1.16 | O–F 3.05, C–F 3.24 | 2.17 | 0.06 | yes |
| whole | whole | −672.8024 | −647.7415 | −0.304 | C–O 1.16, C–O 1.16 | O–F 3.13, C–Se 3.53 | 1.95 | 0.04 | yes |
| whole | whole | −672.9126 | −648.1087 | −0.047 | C–O 1.15, C–O 1.15 | O–Se 4.64, C–Se 5.01 | 3.89 | 0.60 | no: it left the face |
| whole | whole | −672.8939 | −648.1068 | −0.030 | C–O 1.17, C–O 1.17 | C–F 2.70, O–F 2.95 | 2.22 | 0.31 | yes, though still falling |

### CO

| Started | Ended | Energy (eV) | E_slab (eV) | Adsorption energy (eV) | Its bonds (Å) | Closest contacts (Å) | Height (Å) | Face's largest move (Å) | Counts |
| --- | --- | --- | --- | --- | --- | --- | --- | --- | --- |
| whole | whole | −663.9560 | −647.7415 | −0.175 | O–C 1.13 | C–Se 3.73, O–Se 3.85 | 1.68 | 0.02 | yes |
| whole | whole | −663.9505 | −647.7415 | −0.169 | O–C 1.13 | C–F 3.40, O–Se 3.66 | 1.90 | 0.14 | yes |
| whole | whole | −663.9393 | −647.7415 | −0.158 | O–C 1.13 | O–F 3.44, C–Se 3.64 | 1.99 | 0.11 | yes |
| whole | whole | −664.2721 | −648.1063 | −0.126 | O–C 1.13 | C–Se 3.75, O–Se 3.94 | 1.31 | 0.59 | yes, though still falling |
| whole | whole | −663.9066 | −647.7415 | −0.126 | O–C 1.13 | C–F 3.34, O–F 3.36 | 2.40 | 0.06 | yes |
| whole | whole | −663.9009 | −647.7415 | −0.120 | O–C 1.13 | C–F 3.24, O–F 3.38 | 2.29 | 0.04 | yes |
| whole | whole | −663.8988 | −647.7415 | −0.118 | O–C 1.13 | C–Se 3.74, O–Se 3.85 | 1.86 | 0.01 | yes |
| whole | whole | −664.2612 | −648.1072 | −0.115 | O–C 1.13 | C–Se 3.67, O–Se 4.25 | 2.69 | 0.59 | yes |
| whole | whole | −663.8952 | −647.7415 | −0.114 | O–C 1.13 | O–Se 3.68, C–F 3.72 | 2.15 | 0.04 | yes |
| whole | whole | −663.8903 | −647.7415 | −0.109 | O–C 1.13 | O–F 3.05, C–F 3.35 | 2.29 | 0.10 | yes |
| whole | whole | −664.2551 | −648.1090 | −0.107 | O–C 1.13 | O–Se 3.74, C–Se 3.78 | 1.85 | 0.59 | yes |
| whole | whole | −664.2519 | −648.1069 | −0.106 | O–C 1.13 | C–Se 3.74, O–Se 3.82 | 2.23 | 0.64 | yes |
| whole | whole | −664.2348 | −648.1077 | −0.088 | O–C 1.13 | O–Se 4.52, C–Se 4.56 | 3.27 | 0.55 | no: it left the face |
| whole | whole | −663.9933 | −648.1078 | 0.154 | O–C 1.14 | C–Se 3.73, O–Se 4.08 | 1.91 | 0.34 | yes, though still falling |

### NH₃

| Started | Ended | Energy (eV) | E_slab (eV) | Adsorption energy (eV) | Its bonds (Å) | Closest contacts (Å) | Height (Å) | Face's largest move (Å) | Counts |
| --- | --- | --- | --- | --- | --- | --- | --- | --- | --- |
| whole | whole | −669.3193 | −648.1065 | −0.436 | N–H 1.01, N–H 1.01, N–H 1.01 | N–Se 2.78, H–Se 2.83 | 0.15 | 0.78 | yes |
| whole | whole | −668.8012 | −647.7415 | −0.283 | N–H 1.01, N–H 1.01, N–H 1.01 | H–Se 2.99, N–Se 3.13 | 1.12 | 0.07 | yes |
| whole | whole | −668.7800 | −647.7415 | −0.262 | N–H 1.01, N–H 1.01, N–H 1.01 | H–F 2.28, N–F 2.85 | 1.49 | 0.32 | yes |
| whole | whole | −668.7696 | −647.7415 | −0.251 | N–H 1.01, N–H 1.01, N–H 1.01 | H–Se 3.10, N–Se 3.60 | 1.29 | 0.21 | yes, though still falling |
| whole | whole | −669.1256 | −648.1042 | −0.245 | N–H 1.01, N–H 1.01, N–H 1.01 | H–Se 2.89, N–Se 3.26 | 1.40 | 0.62 | yes |
| whole | whole | −669.0842 | −648.1081 | −0.199 | N–H 1.01, N–H 1.01, N–H 1.01 | H–Se 2.89, N–Se 3.02 | 1.50 | 0.58 | yes |
| whole | whole | −669.0725 | −648.1067 | −0.189 | N–H 1.01, N–H 1.01, N–H 1.01 | H–F 2.86, N–Se 3.75 | 1.90 | 0.56 | yes, though still falling |
| whole | whole | −668.6987 | −647.7415 | −0.180 | N–H 1.01, N–H 1.01, N–H 1.01 | H–Se 3.14, N–Se 3.38 | 1.58 | 0.07 | yes |
| whole | whole | −668.6389 | −647.7415 | −0.121 | N–H 1.01, N–H 1.01, N–H 1.01 | H–Se 2.99, N–Se 3.94 | 2.03 | 0.07 | yes |
| whole | whole | −668.6199 | −647.7415 | −0.102 | N–H 1.01, N–H 1.01, N–H 1.01 | H–F 2.95, N–F 3.29 | 2.34 | 0.05 | yes |
| whole | whole | −668.8237 | −648.1052 | 0.058 | N–H 1.00, N–H 1.01, N–H 1.01 | H–F 2.79, N–Si 3.34 | 1.34 | 0.23 | yes, though still falling |
| whole | whole | −668.7648 | −648.1085 | 0.120 | N–H 1.01, N–H 1.01, N–H 1.02 | H–Se 3.16, N–Se 3.98 | 1.29 | 0.36 | yes, though still falling |
| whole | whole | −668.6911 | −648.1072 | 0.193 | N–H 1.00, N–H 1.01, N–H 1.02 | H–F 2.59, N–F 3.13 | 2.17 | 0.25 | yes, though still falling |
| whole | whole | −668.6733 | −648.1067 | 0.210 | N–H 1.01, N–H 1.01, N–H 1.01 | H–Se 3.09, N–Se 3.52 | 1.68 | 0.32 | yes, though still falling |

For the most strongly bound try, NH₃, E = −669.3193 − (−648.1065) − (−20.7768) = −0.436 eV. The whole search took 12 minutes on a machine with 60 CPU cores.

## Result

| Molecule | PET-MAD (eV) | Closest contacts (Å) |
| --- | --- | --- |
| NH₃ | −0.44 | N–Se 2.78, H–Se 2.83 |
| H₂O, split | −0.42 | H–Si 1.48, O–Si 1.64 |
| CO₂ | −0.37 | C–Se 3.40, O–Se 3.53 |
| H₂O | −0.35 | H–Se 2.44, O–Se 2.73 |
| CO | −0.18 | C–Se 3.73, O–Se 3.85 |

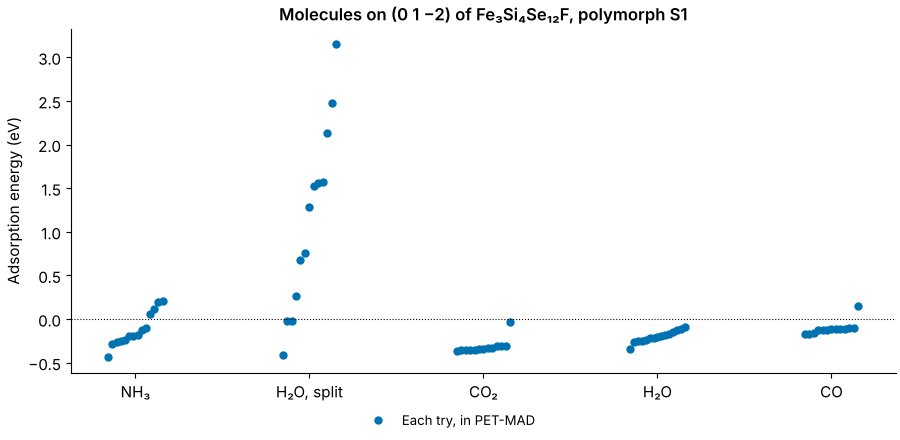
The adsorption energy at the end of each try that counts. Below zero the molecule is bound.

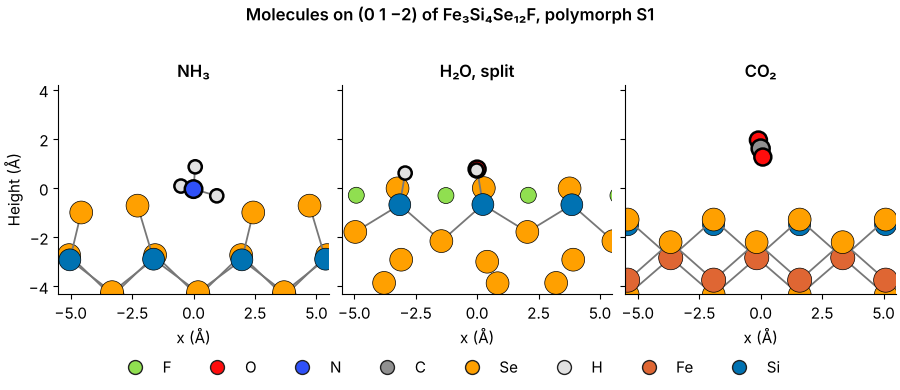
The geometries of the most strongly bound molecules in PET-MAD, seen along y, with a slice of the slab 7.2 Å deep. The molecule's atoms have heavy outlines and are drawn in front, and heights are from the face's outermost atom, which can lie outside the slice.

## Limits

These are static energies at 0 K for one molecule in each cell, with no zero-point energy or entropy. No barrier to splitting was calculated, and a search from random starts can miss the lowest site. Molecules with a spin, such as O₂, were left out, as PET-MAD has none. CO₂ was only started straight, and its lowest try stayed nearly so. Bent and bonded to the face, it might bind far more strongly. Under H₂O, split, an atom of the face moves 1.4 Å. No try has a value in DFT, so these have no error bar.

## Warnings and later runs

These are from the report's output for this calculation, and apply here too.

PET-MAD usually overbinds CO₂. On other faces, DFT bound it more weakly in 95% of 257 checks, by a median of 0.15 eV, or 28%.
